# The vibrations of SrSn3PbTe9

The nominal charges in SrSn3PbTe9 are Sr +2, Sn +4, Pb +4 and Te -2. These are the harmonic vibrations of its low states, in a learned interatomic potential.

## S1, at 0.0 meV/atom

Harmonic phonons, in a supercell of 84 atoms: the mean frequency is 2.43 THz and the highest 4.64 THz.
This small supercell only interpolates most wave vectors, so imaginary modes in it are weak evidence of instability. They came out at q = (0, 0.5, 0), 1.28i THz (its cell is too large to follow); q = (0, 0.5, 0.5), 1.28i THz (its cell is too large to follow).
On the mesh, 1.3% of the modes came out below 0.3i THz. Imaginary modes count as real in what follows.
The zero-point energy is 15.2 meV/atom. The vibrational free energy is -81.7 meV/atom at 300 K and -502.3 at 900 K, with entropies of 6.21 and 9.48 k per atom.

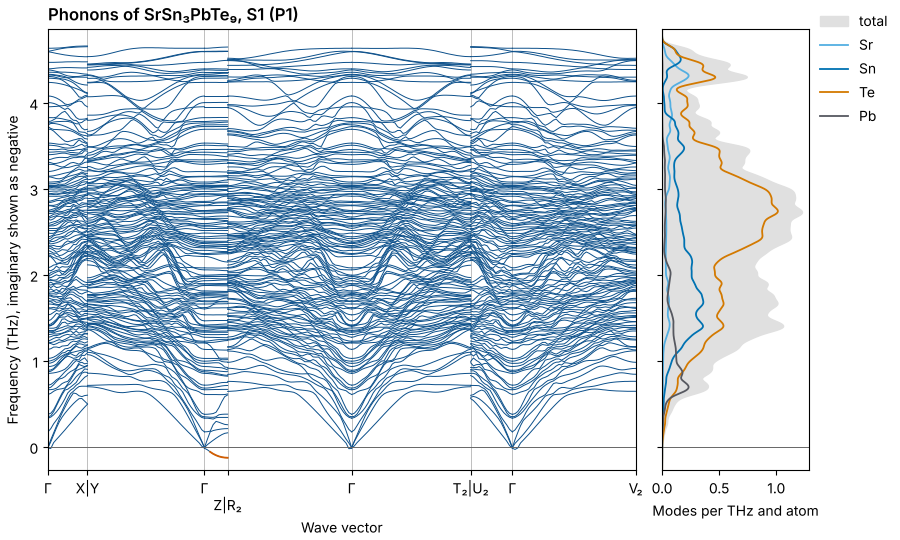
The phonon dispersion of S1, the lowest state, and its density of states by element, from finite displacements in a supercell of 672 atoms in the learned potential, with no splitting of longitudinal and transverse optical modes at Γ. The softest mode is 0.13i THz, too little to call it unstable. The top tenth of the frequency range, which ends near 4.7 THz, is 58% Te, 23% Sr and 19% Sn by kinetic energy, and the lowest 15% of the modes are 49% Te, 28% Pb and 21% Sn.

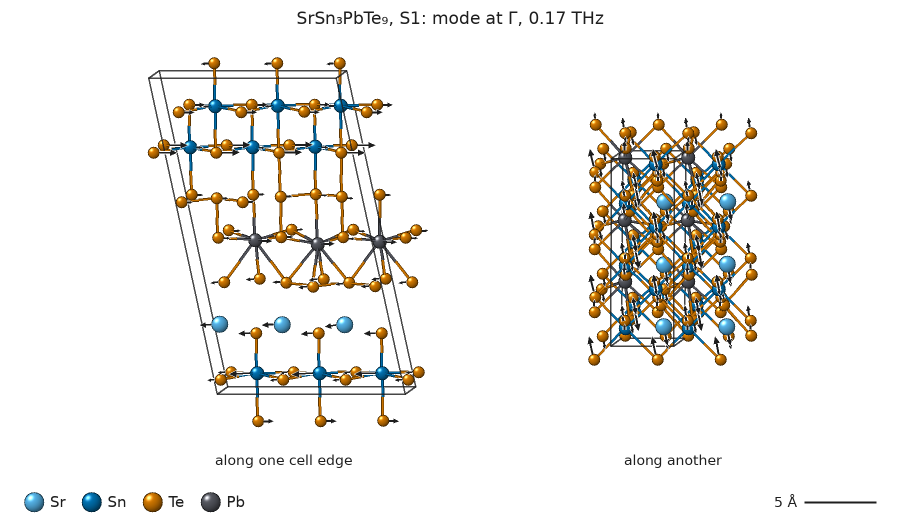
The lowest optical mode at Γ, in S1: 0.17 THz (6 cm⁻¹). By kinetic energy it is 54% Te, 30% Sn and 11% Pb. The arrows give the atoms' displacements, much enlarged and seen along two edges of the cell. Those under 15% of the largest are left out.

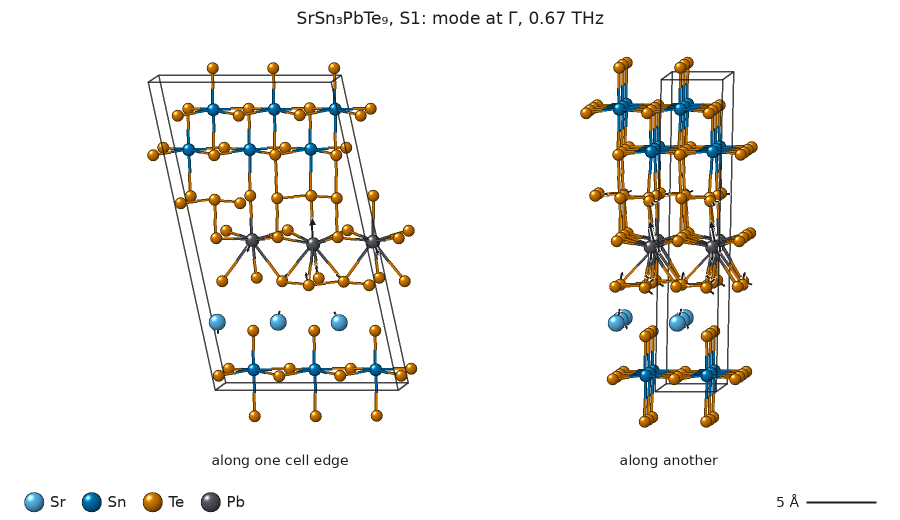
The mode at Γ in which Pb carries most of the motion, in S1: 0.67 THz (22 cm⁻¹). By kinetic energy it is 65% Pb and 29% Te. The arrows give the atoms' displacements, much enlarged and seen along two edges of the cell. Those under 15% of the largest are left out.

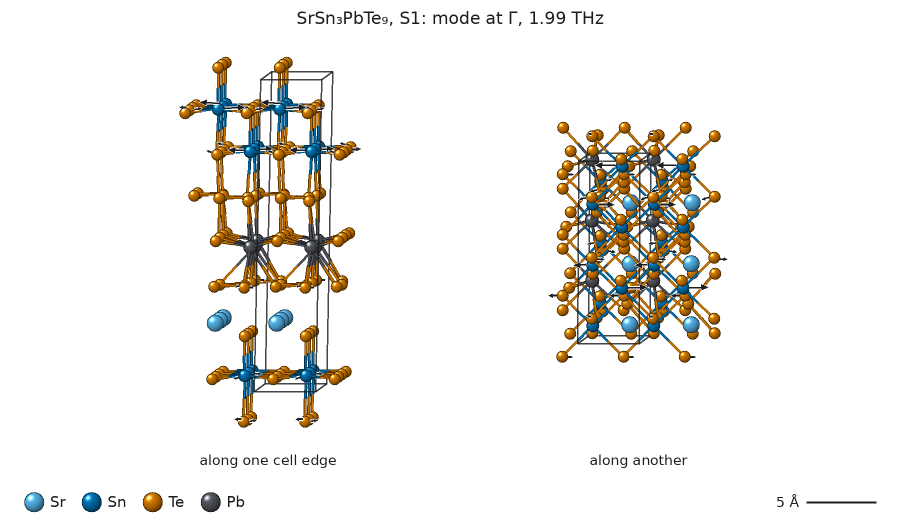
The mode at Γ in which Sn carries most of the motion, in S1: 1.99 THz (66 cm⁻¹). By kinetic energy it is 75% Sn and 22% Te. The arrows give the atoms' displacements, much enlarged and seen along two edges of the cell. Those under 15% of the largest are left out.

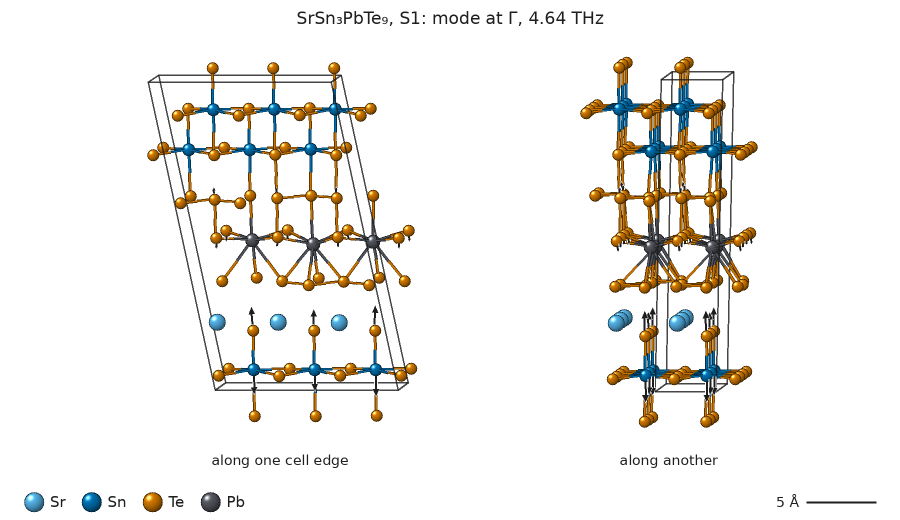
The highest mode at Γ, in S1: 4.64 THz (155 cm⁻¹). By kinetic energy it is 54% Te and 45% Sn. The arrows give the atoms' displacements, much enlarged and seen along two edges of the cell. Those under 15% of the largest are left out.
